# The melt: density, structure, diffusion, conductivity and viscosity: In4TeCl16, polymorph S8

The nominal charges in In4TeCl16 are In +3, Te +4 and Cl -1.

Classical molecular dynamics of the melt in a learned interatomic potential, with diffusion from mean squared displacements and viscosity from the Green–Kubo relation. A melt has no memory of a polymorph, so this holds for the composition. The box holds 252 atoms for 246 ps, so the melt cannot part into two liquids or lose a gas as a real one might, and diffusion in so small a box is somewhat too slow. The nuclei are classical, and the potential has no explicit electrons.

A box of 252 atoms was melted at 1313 K and drawn out into a cube. Copies were run at 1.05, 1.2 and 1.35 times 985 K, a working value that was set from the runs on polymorph S8 and is not a melting point. Each settled for 36 ps and was measured for 60 ps at zero pressure, and then ran for 150 ps at its mean volume with a weak thermostat. The time step was 3 fs.

A run is left out if it swelled to over 2.5 times the volume of the crystal at rest, as when something boils off, or if its volume drifted steadily by over 6% from the first three tenths of the measured stretch to the last three. So is any run hotter than one that swelled. A first set of runs, a third as long, had not settled. So here a run may drift by up to 12%, and must agree with the first within their combined error.

| T (K) | Volume over the crystal's | In a shorter run | Drift (%) | Kept |
| --- | --- | --- | --- | --- |
| 1030 | 1.87 ± 0.15 | 1.73 ± 0.08 | 12.1 | yes |
| 1180 | 2.19 ± 0.12 | 1.92 ± 0.09 | 14.1 | no |
| 1330 | 2.36 ± 0.15 | 2.02 ± 0.13 | 12.8 | no |

At 1030 K the volume still changed by over 3%, so the values there are rough.

## Density and heat capacity

The enthalpy is measured from the crystal at rest, whose volume is 29.42 Å³ per atom. Errors are from five blocks, and are doubled, since a melt's blocks are correlated. The density is 1.66054 × 54.956/V, where 54.956 is the mean atomic mass.

| T set (K) | T found (K) | Enthalpy (meV/atom) | V (Å³/atom) | Density (g/cm³) |
| --- | --- | --- | --- | --- |
| 1030 | 1043 | 406.6 ± 6.1 | 55.01 ± 4.55 | 1.659 ± 0.137 |

A melt that is still settling, or boiling, shows a drift. These are successive tenths of each measured stretch, as the enthalpy and V.

| Tenth | 1030 K |
| --- | --- |
| 1 | 389.4, 49.26 |
| 2 | 399.6, 49.73 |
| 3 | 402.8, 49.14 |
| 4 | 416.9, 52.88 |
| 5 | 410.0, 61.14 |
| 6 | 410.4, 63.11 |
| 7 | 410.3, 58.78 |
| 8 | 410.4, 56.44 |
| 9 | 404.0, 55.89 |
| 10 | 411.9, 53.74 |

## Structure

g(r) is the density of one element's atoms at a distance r from another's, over their mean density. It was gathered in steps of 0.05 Å, and is printed in steps of 0.1 Å from the first that isn't empty.

At 1030 K:

| r (Å) | Cl–Cl | Cl–In | Cl–Te | In–In | In–Te | Te–Te |
| --- | --- | --- | --- | --- | --- | --- |
| 2.05 | 0 | 0.03 | 0.06 | 0 | 0 | 0 |
| 2.15 | 0 | 1.55 | 3.31 | 0 | 0 | 0 |
| 2.25 | 0 | 9.13 | 13.61 | 0 | 0 | 0 |
| 2.35 | 0 | 12.38 | 11.74 | 0 | 0 | 0 |
| 2.45 | 0 | 7.96 | 3.61 | 0 | 0 | 0 |
| 2.55 | 0 | 4.33 | 1.03 | 0 | 0 | 0 |
| 2.65 | 0.01 | 2.30 | 0.85 | 0 | 0 | 0 |
| 2.75 | 0.03 | 1.23 | 1.07 | 0 | 0 | 0 |
| 2.85 | 0.08 | 0.68 | 1.26 | 0 | 0 | 0 |
| 2.95 | 0.23 | 0.44 | 1.30 | 0 | 0 | 0 |
| 3.05 | 0.52 | 0.33 | 1.33 | 0.02 | 0 | 0 |
| 3.15 | 0.89 | 0.25 | 1.23 | 0.05 | 0 | 0 |
| 3.25 | 1.37 | 0.24 | 1.03 | 0.17 | 0.01 | 0 |
| 3.35 | 1.82 | 0.26 | 0.91 | 0.45 | 0.01 | 0 |
| 3.45 | 2.10 | 0.26 | 0.85 | 0.86 | 0.10 | 0 |
| 3.55 | 2.24 | 0.28 | 0.66 | 1.24 | 0.20 | 0 |
| 3.65 | 2.28 | 0.31 | 0.61 | 1.56 | 0.34 | 0 |
| 3.75 | 2.31 | 0.35 | 0.57 | 1.63 | 0.47 | 0.03 |
| 3.85 | 2.25 | 0.41 | 0.49 | 1.56 | 0.58 | 0.03 |
| 3.95 | 2.13 | 0.47 | 0.53 | 1.55 | 0.79 | 0.03 |
| 4.05 | 1.92 | 0.54 | 0.51 | 1.54 | 0.86 | 0.07 |
| 4.15 | 1.67 | 0.61 | 0.49 | 1.47 | 0.83 | 0.09 |
| 4.25 | 1.39 | 0.64 | 0.51 | 1.41 | 1.08 | 0.07 |
| 4.35 | 1.17 | 0.69 | 0.54 | 1.37 | 1.05 | 0.09 |
| 4.45 | 0.95 | 0.76 | 0.63 | 1.25 | 1.12 | 0.18 |
| 4.55 | 0.85 | 0.81 | 0.64 | 1.09 | 1.22 | 0.29 |
| 4.65 | 0.76 | 0.89 | 0.73 | 0.98 | 1.20 | 0.28 |
| 4.75 | 0.74 | 0.94 | 0.80 | 0.84 | 1.33 | 0.21 |
| 4.85 | 0.72 | 1.00 | 0.82 | 0.70 | 1.23 | 0.29 |
| 4.95 | 0.72 | 1.05 | 0.92 | 0.65 | 1.22 | 0.58 |
| 5.05 | 0.73 | 1.10 | 1.01 | 0.60 | 1.20 | 0.51 |
| 5.15 | 0.74 | 1.13 | 0.99 | 0.58 | 1.16 | 0.47 |
| 5.25 | 0.75 | 1.19 | 1.05 | 0.54 | 1.11 | 0.41 |
| 5.35 | 0.76 | 1.24 | 1.06 | 0.54 | 1.08 | 0.35 |
| 5.45 | 0.78 | 1.25 | 1.06 | 0.62 | 1.07 | 0.76 |
| 5.55 | 0.79 | 1.28 | 1.10 | 0.65 | 1.02 | 0.62 |
| 5.65 | 0.80 | 1.23 | 1.13 | 0.66 | 0.90 | 0.53 |
| 5.75 | 0.83 | 1.23 | 1.12 | 0.72 | 0.96 | 0.51 |
| 5.85 | 0.85 | 1.19 | 1.10 | 0.77 | 1.01 | 0.41 |
| 5.95 | 0.88 | 1.13 | 1.11 | 0.79 | 1.00 | 0.56 |

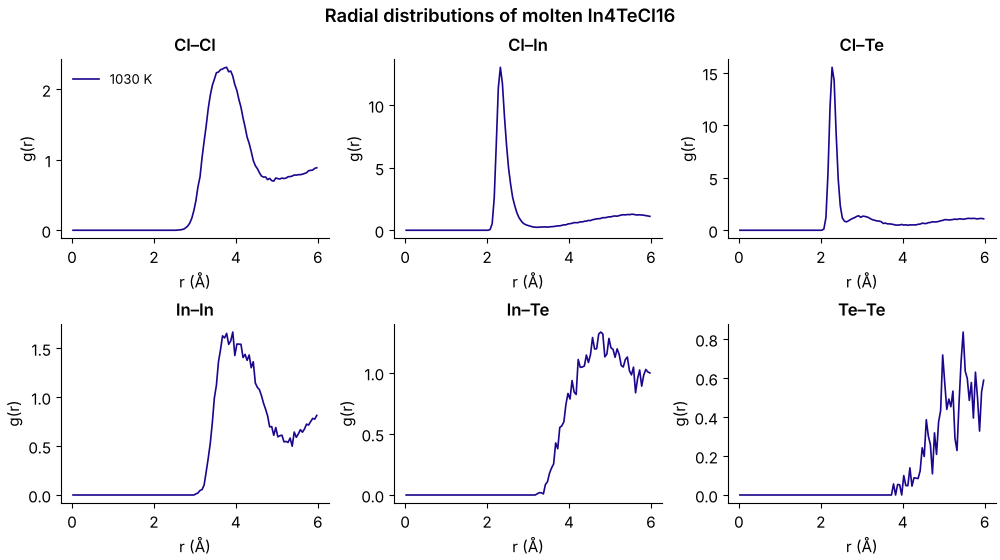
The radial distribution of each pair of elements in molten In4TeCl16, at 1030 K.

The number of neighbours is the integral of 4πr²ρ g(r) out to the minimum after the first peak, on the finer steps. A peak under 0.8 doesn't count, and a pair is left out unless g(r), smoothed, then falls to under 1 and under 0.6 of the peak within the range gathered.

| T (K) | Pair | Peak (Å) | Height | Minimum (Å) | Of the second round the first | Of the first round the second |
| --- | --- | --- | --- | --- | --- | --- |
| 1030 | Cl–Cl | 3.78 | 2.3 | 4.90 | 7.45 | 7.45 |
| 1030 | Cl–In | 2.33 | 13.0 | 3.25 | 1.04 | 4.17 |
| 1030 | Cl–Te | 2.27 | 15.5 | 4.10 | 0.35 | 5.52 |
| 1030 | In–In | 3.78 | 1.7 | 5.30 | 1.70 | 1.70 |

## Diffusion

The mean squared displacement of Cl, in Å²:

| Time (ps) | 1030 K |
| --- | --- |
| 0.1 | 0.40 |
| 0.2 | 1.06 |
| 0.4 | 2.49 |
| 0.7 | 4.99 |
| 1.2 | 9.29 |
| 2.3 | 18.35 |
| 4.3 | 33.40 |
| 8.0 | 60.47 |
| 15.0 | 109.40 |
| 22.5 | 159.71 |
| 30.0 | 211.10 |
| 37.5 | 265.40 |
| 45.0 | 318.98 |
| 52.5 | 373.64 |
| 60.0 | 425.83 |

The mean squared displacement of In, in Å²:

| Time (ps) | 1030 K |
| --- | --- |
| 0.1 | 0.15 |
| 0.2 | 0.43 |
| 0.4 | 1.14 |
| 0.7 | 2.59 |
| 1.2 | 5.43 |
| 2.3 | 12.36 |
| 4.3 | 25.37 |
| 8.0 | 51.13 |
| 15.0 | 100.23 |
| 22.5 | 152.38 |
| 30.0 | 205.95 |
| 37.5 | 264.68 |
| 45.0 | 326.24 |
| 52.5 | 392.48 |
| 60.0 | 453.12 |

The mean squared displacement of Te, in Å²:

| Time (ps) | 1030 K |
| --- | --- |
| 0.1 | 0.13 |
| 0.2 | 0.39 |
| 0.4 | 1.16 |
| 0.7 | 2.58 |
| 1.2 | 5.32 |
| 2.3 | 11.73 |
| 4.3 | 23.17 |
| 8.0 | 45.78 |
| 15.0 | 83.98 |
| 22.5 | 121.25 |
| 30.0 | 156.69 |
| 37.5 | 195.09 |
| 45.0 | 229.90 |
| 52.5 | 264.62 |
| 60.0 | 300.98 |

D is a sixth of the slope between a tenth and four tenths of the run, with an error from resampling the atoms. The table has it in 10⁻⁵ cm²/s, which is a tenth of an Å²/ps.

| Element | 1030 K |
| --- | --- |
| Cl | 11.79 ± 0.54 |
| In | 13.18 ± 1.25 |
| Te | 8.03 ± 1.44 |

## Ionic conductivity

If the ions moved independently with their nominal charges, σ would be Σ N q² D / (V kT), which is 16.02 S/cm when q is in e, D in Å²/ps, V in Å³ and kT in eV. At 1030 K that is 16.02 × (192 × 1² × 1.1793 + 48 × 3² × 1.3175 + 12 × 4² × 0.8028)/(13862 × 0.0888) = 12.37 S/cm. Ions that are bound in a complex move together and carry less. So the second value uses the growth of the squared total dipole, Σ q r, between 1 and 3 ps, in the place of 6 t Σ N q² D. Its error is from five blocks.

| T (K) | Independent (S/cm) | Dipole's growth over 6 t V (e²/Å ps) | Together (S/cm) |
| --- | --- | --- | --- |
| 1030 | 12.37 ± 0.80 | 2.08e-3 ± 2.88e-4 | 0.38 ± 0.05 |

## Viscosity

The viscosity is V/kT times the integral of a shear stress's correlation with itself. Five independent shear stresses were followed, each in two halves of the run, and the error is the standard error of those ten. The table has the integral in mPa s against its upper limit.

| Limit (ps) | 1030 K |
| --- | --- |
| 0.2 | 0.23 ± 0.01 |
| 0.4 | 0.17 ± 0.01 |
| 0.6 | 0.17 ± 0.01 |
| 0.8 | 0.17 ± 0.01 |
| 1.0 | 0.17 ± 0.01 |
| 1.2 | 0.16 ± 0.02 |
| 1.4 | 0.15 ± 0.02 |
| 1.6 | 0.15 ± 0.01 |
| 1.8 | 0.15 ± 0.01 |
| 2.0 | 0.16 ± 0.01 |
| 2.2 | 0.15 ± 0.01 |
| 2.4 | 0.16 ± 0.01 |
| 2.6 | 0.16 ± 0.02 |
| 2.8 | 0.17 ± 0.02 |
| 3.0 | 0.17 ± 0.02 |
| 3.2 | 0.18 ± 0.02 |
| 3.4 | 0.18 ± 0.02 |
| 3.6 | 0.18 ± 0.03 |
| 3.8 | 0.19 ± 0.03 |
| 4.0 | 0.19 ± 0.03 |

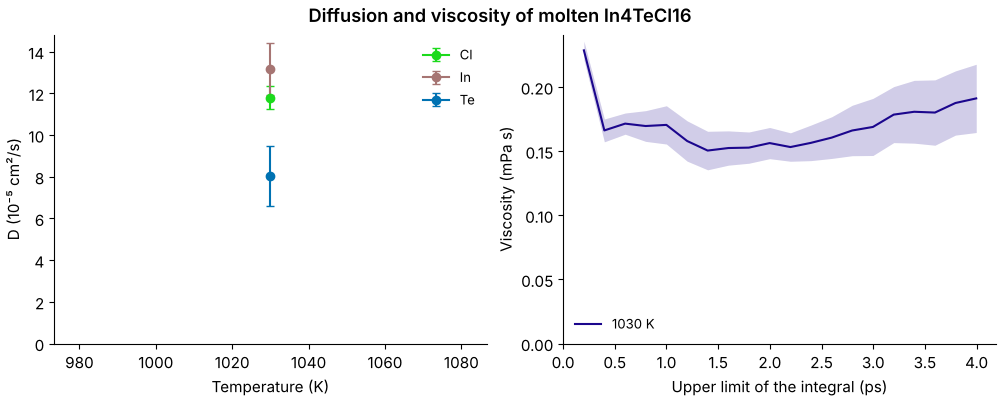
Each element's diffusion coefficient in molten In4TeCl16 at the one temperature that was kept (left), and the Green–Kubo integral of its shear stress with its standard error (right). Its noise grows with the limit, so a viscosity is read from the first stretch that rises by under 15%, if there is one, and leaves out any later drift.

Noise grows with the limit, so the value taken is the mean over the first stretch, from 0.6, 1, 1.4 or 2 ps to twice that, in which the integral rises by under 15%. Half that stretch's change is added to its error in quadrature. Failing such a stretch the last is used, and gives only a lower limit if the rise is larger than the error. At 1030 K it is 0.17 ± 0.01 mPa s, from 0.6 to 1.2 ps.
